# Raman spectra of a single crystal: KRbTlV3Cl9, polymorph S1289

The nominal charges in KRbTlV3Cl9 are K +1, Rb +1, Tl +1, V +2 and Cl -1.

The modes are from r²SCAN+rVV10 with a Hubbard U of 3.67 eV on V, and the response to a field from HSE06, in our DFT code. The log of the vibrations tells of the spins and the U.

A single crystal shows a mode's Raman tensor entry by entry. With the laser polarised along i and the analyser along j, a line's area goes as the square of the entry ij, summed over a degenerate mode's partners, times (ν₀ − ν)⁴ (n + 1)/ν, as in a powder. The tensors are those calculated for the Raman spectrum, in the Cartesian axes of the relaxed cell, and are printed in its log.

The largest area is that of the mode at 231 cm⁻¹ (A) in the geometry zz, where the squared entry is 4.0934 Å⁴/amu. With that as 100, at 532 nm and 300 K, the areas are:

| cm⁻¹ | Symmetry | xx | yy | zz | yz | xz | xy |
| --- | --- | --- | --- | --- | --- | --- | --- |
| 33.4 | A | 7.5 | 4.8 | 32.7 | 0.0 | 0.4 | 3.2 |
| 34.6 | A | 0.0 | 2.0 | 2.1 | 0.9 | 0.4 | 2.1 |
| 37.1 | A | 5.1 | 3.2 | 0.0 | 0.0 | 0.0 | 6.6 |
| 38.4 | A | 0.2 | 0.4 | 0.4 | 0.2 | 0.5 | 1.8 |
| 40.3 | A | 0.1 | 6.8 | 0.0 | 0.6 | 0.4 | 0.2 |
| 42.8 | A | 0.0 | 1.1 | 5.0 | 0.2 | 2.9 | 1.1 |
| 43.4 | A | 5.5 | 4.3 | 1.0 | 1.1 | 0.2 | 0.6 |
| 43.8 | A | 0.7 | 1.3 | 0.0 | 3.7 | 5.3 | 0.6 |
| 44.8 | A | 0.1 | 0.1 | 1.6 | 0.3 | 1.2 | 0.5 |
| 47.0 | A | 0.3 | 1.3 | 1.3 | 0.6 | 4.7 | 1.4 |
| 47.8 | A | 0.0 | 0.6 | 0.6 | 0.3 | 1.0 | 0.7 |
| 48.2 | A | 7.2 | 2.1 | 0.0 | 0.4 | 2.9 | 0.0 |
| 50.6 | A | 3.1 | 3.5 | 0.0 | 1.0 | 2.2 | 0.2 |
| 53.1 | A | 0.2 | 1.6 | 1.8 | 2.3 | 3.1 | 0.3 |
| 57.2 | A | 12.7 | 4.1 | 11.8 | 0.1 | 0.2 | 0.8 |
| 63.3 | A | 2.5 | 1.2 | 2.1 | 0.2 | 0.0 | 0.5 |
| 64.0 | A | 3.7 | 0.0 | 1.9 | 0.1 | 0.3 | 0.0 |
| 65.8 | A | 0.3 | 0.5 | 1.4 | 0.4 | 0.2 | 0.0 |
| 66.8 | A | 1.0 | 0.7 | 1.2 | 0.3 | 0.5 | 0.2 |
| 67.8 | A | 2.5 | 0.1 | 0.5 | 1.1 | 0.0 | 0.8 |
| 68.1 | A | 0.3 | 0.8 | 0.1 | 0.1 | 0.2 | 0.4 |
| 71.0 | A | 0.6 | 0.1 | 0.2 | 0.2 | 0.3 | 0.7 |
| 71.7 | A | 1.4 | 1.1 | 5.9 | 0.3 | 4.3 | 0.4 |
| 73.3 | A | 0.2 | 0.2 | 0.2 | 1.5 | 0.7 | 0.1 |
| 74.8 | A | 1.3 | 0.0 | 0.1 | 0.6 | 0.0 | 0.1 |
| 75.7 | A | 0.0 | 0.1 | 0.0 | 0.1 | 0.4 | 0.2 |
| 76.2 | A | 0.2 | 0.1 | 0.2 | 0.2 | 1.1 | 0.0 |
| 79.4 | A | 1.9 | 0.2 | 0.1 | 1.4 | 5.6 | 0.0 |
| 80.2 | A | 0.0 | 0.9 | 0.4 | 0.0 | 0.1 | 0.7 |
| 81.2 | A | 0.0 | 0.2 | 0.9 | 1.3 | 1.3 | 0.0 |
| 82.4 | A | 1.6 | 1.1 | 0.2 | 0.5 | 0.8 | 0.1 |
| 83.5 | A | 1.1 | 0.0 | 1.3 | 0.0 | 0.5 | 0.3 |
| 85.1 | A | 0.2 | 0.0 | 0.5 | 0.6 | 0.6 | 0.2 |
| 86.8 | A | 0.0 | 0.0 | 1.0 | 0.3 | 0.2 | 0.3 |
| 88.5 | A | 0.2 | 0.0 | 0.2 | 0.0 | 0.1 | 0.8 |
| 89.2 | A | 0.2 | 0.0 | 0.1 | 0.3 | 0.1 | 0.0 |
| 91.1 | A | 0.1 | 0.4 | 0.1 | 0.0 | 0.7 | 1.4 |
| 91.3 | A | 0.5 | 0.1 | 0.8 | 0.1 | 1.5 | 0.2 |
| 92.4 | A | 1.3 | 0.5 | 0.8 | 0.0 | 0.2 | 0.1 |
| 93.7 | A | 0.1 | 1.4 | 0.5 | 0.8 | 0.0 | 1.0 |
| 94.6 | A | 0.2 | 0.0 | 0.2 | 1.1 | 0.7 | 0.0 |
| 94.9 | A | 0.0 | 0.0 | 0.2 | 0.0 | 0.5 | 0.1 |
| 97.1 | A | 0.6 | 0.2 | 0.0 | 0.1 | 1.1 | 0.7 |
| 97.9 | A | 0.1 | 0.4 | 0.0 | 1.5 | 0.0 | 0.1 |
| 100.2 | A | 0.1 | 0.5 | 0.4 | 0.2 | 0.2 | 0.0 |
| 101.0 | A | 0.6 | 0.3 | 0.0 | 0.3 | 0.2 | 0.3 |
| 101.9 | A | 0.2 | 0.2 | 0.2 | 0.6 | 0.0 | 0.2 |
| 105.0 | A | 1.6 | 0.0 | 1.7 | 0.0 | 0.0 | 0.5 |
| 106.3 | A | 3.6 | 0.0 | 3.5 | 0.0 | 0.5 | 1.4 |
| 107.7 | A | 0.5 | 0.0 | 0.0 | 0.5 | 0.3 | 0.0 |
| 108.0 | A | 0.3 | 0.0 | 0.3 | 0.0 | 0.1 | 0.5 |
| 109.3 | A | 0.0 | 1.4 | 0.1 | 0.7 | 0.1 | 1.5 |
| 111.1 | A | 0.3 | 0.2 | 0.0 | 0.1 | 0.0 | 0.2 |
| 111.7 | A | 1.1 | 0.0 | 3.5 | 0.1 | 0.8 | 1.0 |
| 113.4 | A | 0.6 | 0.6 | 3.2 | 0.0 | 0.3 | 0.8 |
| 114.1 | A | 0.6 | 0.2 | 1.6 | 0.2 | 0.3 | 1.9 |
| 115.3 | A | 0.2 | 0.1 | 1.0 | 0.2 | 0.4 | 0.0 |
| 118.0 | A | 2.3 | 0.7 | 2.7 | 0.5 | 0.0 | 0.0 |
| 119.9 | A | 16.5 | 0.0 | 14.3 | 0.0 | 0.0 | 4.8 |
| 121.0 | A | 0.0 | 2.6 | 4.4 | 1.1 | 0.1 | 3.3 |
| 122.5 | A | 0.5 | 1.9 | 0.9 | 0.2 | 0.0 | 1.7 |
| 124.5 | A | 2.8 | 0.1 | 0.0 | 0.1 | 1.6 | 0.0 |
| 125.2 | A | 3.1 | 0.3 | 1.8 | 4.6 | 1.6 | 0.7 |
| 125.8 | A | 2.2 | 1.2 | 3.5 | 2.0 | 0.4 | 1.0 |
| 126.6 | A | 0.1 | 0.2 | 0.1 | 0.8 | 9.5 | 0.2 |
| 129.1 | A | 0.0 | 0.2 | 0.5 | 8.7 | 1.9 | 0.3 |
| 129.9 | A | 0.8 | 0.3 | 0.6 | 8.9 | 1.9 | 0.9 |
| 131.4 | A | 3.2 | 0.1 | 0.8 | 4.9 | 1.9 | 0.1 |
| 132.4 | A | 2.0 | 0.1 | 0.1 | 1.7 | 0.0 | 0.0 |
| 133.4 | A | 0.4 | 1.3 | 0.9 | 0.1 | 2.7 | 0.2 |
| 134.3 | A | 0.3 | 1.1 | 0.4 | 2.6 | 0.6 | 0.1 |
| 134.7 | A | 1.5 | 0.0 | 0.0 | 2.5 | 0.2 | 0.3 |
| 136.4 | A | 0.4 | 2.3 | 0.5 | 0.2 | 0.1 | 2.5 |
| 137.8 | A | 0.0 | 0.1 | 0.0 | 0.0 | 0.9 | 0.0 |
| 139.4 | A | 0.6 | 0.0 | 0.3 | 0.1 | 0.3 | 0.7 |
| 139.9 | A | 1.4 | 0.3 | 1.4 | 0.1 | 1.4 | 0.1 |
| 141.1 | A | 2.7 | 0.9 | 0.5 | 0.0 | 0.1 | 0.1 |
| 142.1 | A | 0.0 | 0.0 | 0.0 | 0.1 | 0.1 | 0.2 |
| 142.4 | A | 0.1 | 1.1 | 1.8 | 0.2 | 0.1 | 0.4 |
| 143.5 | A | 2.3 | 0.7 | 4.2 | 0.5 | 0.2 | 0.4 |
| 144.8 | A | 0.0 | 0.5 | 0.2 | 0.0 | 0.1 | 0.7 |
| 148.1 | A | 3.7 | 1.0 | 6.1 | 0.1 | 0.2 | 0.0 |
| 148.5 | A | 0.8 | 5.1 | 9.4 | 0.1 | 0.5 | 0.1 |
| 149.8 | A | 0.3 | 0.3 | 1.4 | 0.3 | 0.2 | 2.0 |
| 151.1 | A | 3.7 | 4.0 | 0.0 | 0.6 | 2.7 | 0.0 |
| 152.2 | A | 0.0 | 0.4 | 0.9 | 0.0 | 0.2 | 0.0 |
| 152.8 | A | 2.0 | 0.2 | 0.0 | 1.2 | 0.0 | 0.1 |
| 154.8 | A | 0.1 | 0.3 | 0.2 | 0.0 | 0.1 | 1.5 |
| 155.2 | A | 5.6 | 1.2 | 0.2 | 2.0 | 0.5 | 0.1 |
| 156.3 | A | 7.7 | 0.2 | 1.4 | 0.8 | 0.1 | 4.6 |
| 156.8 | A | 5.5 | 2.0 | 0.1 | 1.2 | 0.5 | 0.1 |
| 158.3 | A | 3.2 | 0.0 | 1.1 | 0.3 | 0.0 | 0.3 |
| 159.9 | A | 0.3 | 0.5 | 0.3 | 0.6 | 0.5 | 0.7 |
| 162.6 | A | 0.0 | 0.3 | 0.0 | 0.0 | 0.0 | 0.1 |
| 164.4 | A | 3.2 | 1.3 | 0.0 | 0.3 | 1.9 | 1.3 |
| 164.4 | A | 1.5 | 0.1 | 0.8 | 1.0 | 2.2 | 0.4 |
| 165.7 | A | 0.4 | 0.0 | 0.3 | 0.3 | 0.3 | 0.1 |
| 166.5 | A | 9.5 | 0.0 | 4.6 | 0.0 | 0.6 | 3.2 |
| 170.7 | A | 2.0 | 0.1 | 1.2 | 0.0 | 1.1 | 0.1 |
| 171.1 | A | 0.3 | 0.0 | 0.1 | 0.4 | 2.5 | 0.4 |
| 171.4 | A | 0.1 | 0.2 | 0.0 | 0.7 | 0.1 | 0.0 |
| 172.6 | A | 0.7 | 0.1 | 0.2 | 0.2 | 0.0 | 0.9 |
| 173.1 | A | 4.0 | 0.5 | 1.2 | 2.2 | 6.6 | 1.3 |
| 174.4 | A | 1.6 | 0.2 | 0.4 | 2.5 | 10.1 | 0.5 |
| 174.8 | A | 1.1 | 0.5 | 0.9 | 0.0 | 0.1 | 0.0 |
| 177.9 | A | 1.7 | 1.3 | 0.0 | 0.3 | 0.0 | 1.0 |
| 178.8 | A | 1.2 | 2.0 | 0.0 | 0.3 | 0.0 | 2.0 |
| 179.4 | A | 1.8 | 1.2 | 0.0 | 0.3 | 0.0 | 1.4 |
| 180.0 | A | 0.2 | 0.2 | 0.0 | 1.1 | 0.2 | 0.2 |
| 182.0 | A | 0.4 | 0.2 | 0.1 | 0.0 | 0.0 | 0.7 |
| 183.0 | A | 0.2 | 0.0 | 0.0 | 0.0 | 0.0 | 0.1 |
| 183.2 | A | 0.0 | 0.0 | 0.2 | 0.0 | 0.3 | 0.0 |
| 184.2 | A | 0.0 | 0.3 | 0.5 | 0.1 | 0.1 | 0.5 |
| 187.2 | A | 0.2 | 0.0 | 0.2 | 0.3 | 0.2 | 0.0 |
| 187.5 | A | 0.0 | 0.3 | 0.1 | 0.4 | 0.1 | 0.0 |
| 188.5 | A | 0.0 | 0.1 | 0.5 | 0.5 | 0.0 | 0.0 |
| 188.9 | A | 0.6 | 0.4 | 3.4 | 0.5 | 0.0 | 0.3 |
| 196.3 | A | 0.0 | 0.1 | 0.6 | 0.0 | 0.1 | 0.1 |
| 197.4 | A | 0.1 | 0.7 | 0.1 | 0.2 | 0.0 | 0.0 |
| 198.9 | A | 0.0 | 0.3 | 1.9 | 0.1 | 0.2 | 0.0 |
| 199.7 | A | 0.1 | 0.0 | 0.5 | 0.0 | 0.0 | 0.7 |
| 200.6 | A | 0.1 | 0.4 | 1.0 | 0.3 | 0.0 | 0.0 |
| 200.8 | A | 0.0 | 0.1 | 0.4 | 0.1 | 0.0 | 0.0 |
| 202.6 | A | 0.0 | 1.1 | 0.0 | 0.1 | 0.0 | 1.8 |
| 203.3 | A | 1.9 | 5.2 | 0.4 | 0.1 | 0.2 | 4.7 |
| 203.8 | A | 0.1 | 0.1 | 0.3 | 0.0 | 0.3 | 0.1 |
| 204.5 | A | 2.0 | 4.2 | 0.7 | 0.0 | 0.3 | 0.9 |
| 208.1 | A | 0.2 | 0.0 | 0.9 | 0.1 | 0.7 | 0.1 |
| 210.1 | A | 0.9 | 0.0 | 3.1 | 0.2 | 0.9 | 0.4 |
| 225.0 | A | 0.1 | 0.1 | 0.0 | 0.0 | 0.1 | 0.0 |
| 225.2 | A | 0.2 | 0.1 | 0.3 | 0.0 | 0.0 | 0.1 |
| 225.4 | A | 0.0 | 0.0 | 0.0 | 0.1 | 0.1 | 0.0 |
| 226.2 | A | 0.0 | 0.0 | 1.1 | 0.2 | 0.1 | 0.0 |
| 226.9 | A | 0.1 | 0.1 | 1.7 | 0.0 | 0.1 | 0.0 |
| 227.3 | A | 0.9 | 0.0 | 0.1 | 0.0 | 0.0 | 0.1 |
| 227.9 | A | 0.0 | 0.2 | 1.8 | 0.0 | 0.1 | 0.0 |
| 228.3 | A | 0.1 | 0.0 | 0.2 | 0.0 | 0.0 | 0.0 |
| 229.7 | A | 8.2 | 0.3 | 45.1 | 2.0 | 10.9 | 1.3 |
| 230.9 | A | 14.9 | 1.1 | 100.0 | 0.9 | 4.4 | 2.5 |
| 233.0 | A | 0.0 | 0.0 | 0.0 | 0.3 | 1.0 | 0.0 |
| 233.6 | A | 0.1 | 0.0 | 0.4 | 0.0 | 0.1 | 0.0 |
| 233.8 | A | 0.0 | 0.4 | 0.0 | 0.0 | 0.1 | 0.0 |
| 234.6 | A | 0.3 | 0.0 | 2.7 | 0.0 | 0.0 | 0.1 |
| 236.0 | A | 0.0 | 0.1 | 0.1 | 0.2 | 0.0 | 0.0 |
| 236.4 | A | 0.0 | 0.0 | 0.7 | 0.0 | 0.0 | 0.0 |
| 238.3 | A | 0.0 | 0.0 | 0.0 | 0.0 | 0.0 | 0.0 |
| 240.7 | A | 0.1 | 0.0 | 0.0 | 0.3 | 0.0 | 0.0 |
| 241.2 | A | 0.0 | 0.0 | 0.4 | 0.6 | 0.0 | 0.0 |
| 242.4 | A | 0.0 | 0.2 | 0.6 | 0.0 | 0.1 | 0.0 |
| 244.3 | A | 0.0 | 0.0 | 0.0 | 0.0 | 0.0 | 0.0 |
| 245.8 | A | 0.0 | 0.0 | 0.1 | 0.5 | 0.0 | 0.0 |
| 248.4 | A | 0.0 | 0.0 | 0.0 | 0.0 | 0.0 | 0.0 |
| 248.5 | A | 0.1 | 0.3 | 0.0 | 0.0 | 0.0 | 0.1 |
| 256.2 | A | 0.1 | 0.1 | 0.5 | 0.1 | 0.5 | 0.1 |
| 257.1 | A | 0.2 | 0.3 | 0.0 | 0.1 | 0.4 | 0.1 |
| 258.7 | A | 0.0 | 0.1 | 0.1 | 0.1 | 0.0 | 0.0 |
| 259.4 | A | 0.0 | 0.0 | 0.0 | 0.5 | 0.3 | 0.1 |
| 260.1 | A | 0.0 | 0.1 | 0.0 | 0.1 | 0.0 | 0.0 |
| 263.1 | A | 0.0 | 0.0 | 0.1 | 0.0 | 0.0 | 0.0 |
| 263.7 | A | 0.1 | 1.0 | 0.8 | 0.3 | 0.2 | 0.1 |
| 265.0 | A | 0.4 | 0.1 | 0.5 | 0.0 | 0.1 | 0.2 |
| 265.9 | A | 0.0 | 0.5 | 3.3 | 0.0 | 0.0 | 0.0 |
| 266.8 | A | 0.3 | 0.2 | 0.0 | 0.1 | 0.1 | 0.1 |
| 268.6 | A | 0.0 | 0.0 | 0.7 | 0.0 | 0.0 | 0.5 |
| 269.3 | A | 0.0 | 0.0 | 0.1 | 0.0 | 0.2 | 0.0 |
| 279.4 | A | 2.1 | 0.6 | 0.3 | 0.1 | 0.0 | 0.0 |
| 280.6 | A | 0.2 | 0.7 | 0.0 | 0.3 | 0.2 | 0.1 |
| 282.3 | A | 5.1 | 3.5 | 0.0 | 0.0 | 0.2 | 0.5 |
| 282.4 | A | 2.1 | 1.6 | 0.1 | 0.0 | 0.1 | 0.4 |
| 282.7 | A | 0.0 | 0.0 | 0.0 | 0.0 | 0.0 | 0.0 |
| 284.5 | A | 12.8 | 6.3 | 0.1 | 0.0 | 0.0 | 0.3 |
| 286.0 | A | 5.2 | 0.7 | 0.0 | 0.1 | 0.1 | 0.0 |
| 287.5 | A | 0.2 | 0.9 | 0.0 | 0.1 | 0.0 | 0.8 |
| 288.8 | A | 0.2 | 0.1 | 0.0 | 0.3 | 0.1 | 0.0 |
| 288.9 | A | 1.5 | 0.0 | 0.1 | 0.7 | 0.1 | 0.0 |
| 295.7 | A | 0.1 | 0.0 | 0.0 | 0.0 | 0.1 | 0.0 |
| 309.2 | A | 0.1 | 0.1 | 1.0 | 0.0 | 0.1 | 0.0 |

The polar modes' values are for transverse waves, and a geometry that makes a longitudinal or an oblique wave would shift them.

The Raman tensors are static ones, which hold for a laser well below the crystal's electronic transitions. The laser's 2.33 eV is 1.56 eV below the smallest calculated gap. A band gap doesn't give the energies of any transitions within the d shell of V, which can lie below it. One near the laser's energy could change the lines' strengths.

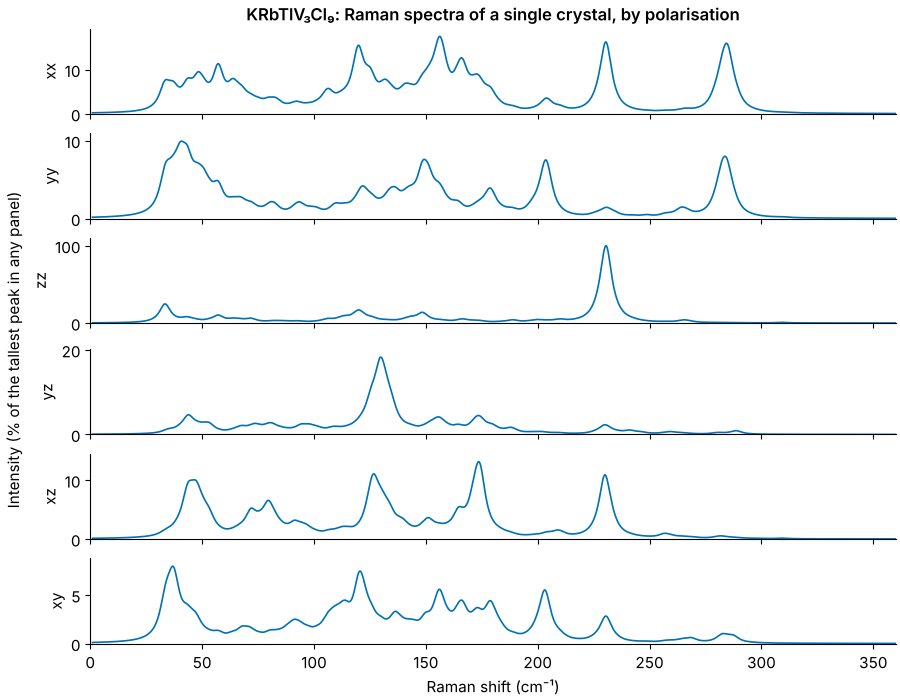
The Raman spectra of a single crystal of polymorph S1289 of KRbTlV3Cl9 at 532 nm and 300 K, with resonance left out. Each panel's two letters are the Cartesian axes along which the incoming and the scattered light are polarised, and each has its own scale. Lines are drawn 6 cm⁻¹ wide.
